# The vibrations of AlAsXeO5

The nominal charges in AlAsXeO5 are Al +3, As +5, Xe +2 and O -2. These are the harmonic vibrations of its low states, in a learned interatomic potential.

## S1, at 0.0 meV/atom

Harmonic phonons, in a supercell of 128 atoms: the mean frequency is 12.03 THz and the highest 47.50 THz.
This small supercell only interpolates most wave vectors, so imaginary modes in it are weak evidence of instability. They came out at q = (0, 0, 0.5), 1.04i THz (its cell is too large to follow); q = (0, 0.5, 0.5), 0.76i THz (its cell is too large to follow); q = (0, 0.5, 0), 0.42i THz (its cell is too large to follow).
On the mesh, 0.3% of the modes came out below 0.3i THz. Imaginary modes count as real in what follows.
The zero-point energy is 74.7 meV/atom. The vibrational free energy is 27.4 meV/atom at 300 K and -224.4 at 900 K, with entropies of 3.27 and 6.08 k per atom.

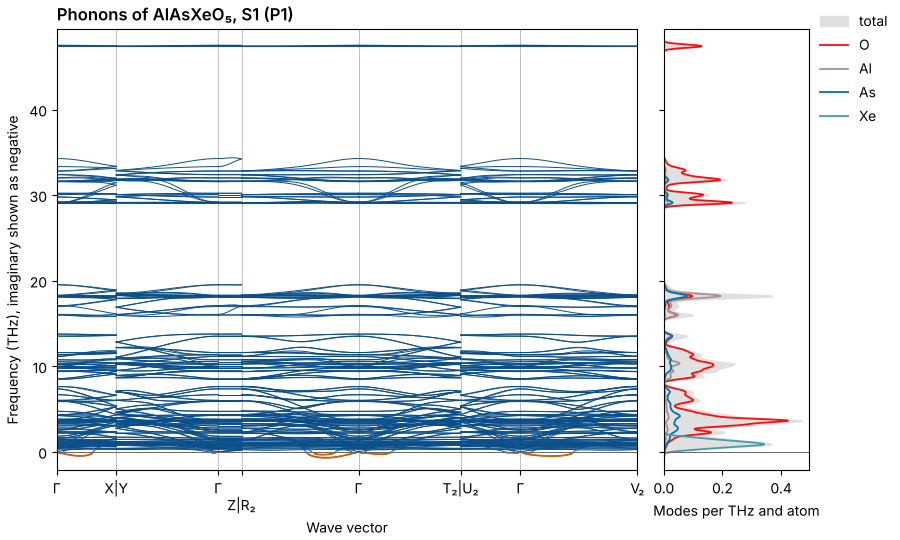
The phonon dispersion of S1, the lowest state, and its density of states by element, from finite displacements in a supercell of 1024 atoms in the learned potential, with no splitting of longitudinal and transverse optical modes at Γ. A branch dips to 0.69i THz, but only where it is interpolated: at the wave vectors that the supercell holds, none is imaginary. The search's smaller supercell had given 1.04i THz at q = (0, 0, 0.5), which this one doesn't bear out. The top tenth of the frequency range, which ends near 47.5 THz, is 100% O by kinetic energy, and the lowest 15% of the modes are 83% Xe.

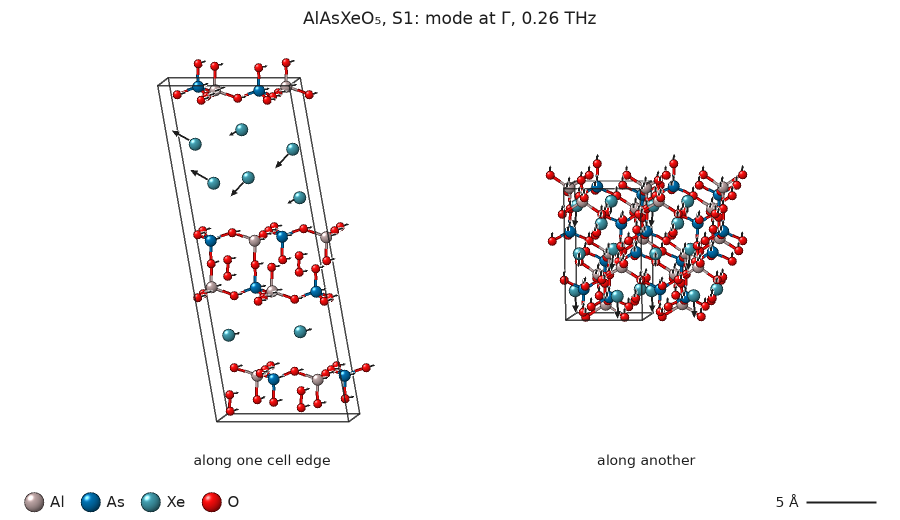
The lowest optical mode at Γ, in S1: 0.26 THz (9 cm⁻¹). By kinetic energy it is 83% Xe. The arrows give the atoms' displacements, much enlarged and seen along two edges of the cell. Those under 15% of the largest are left out.

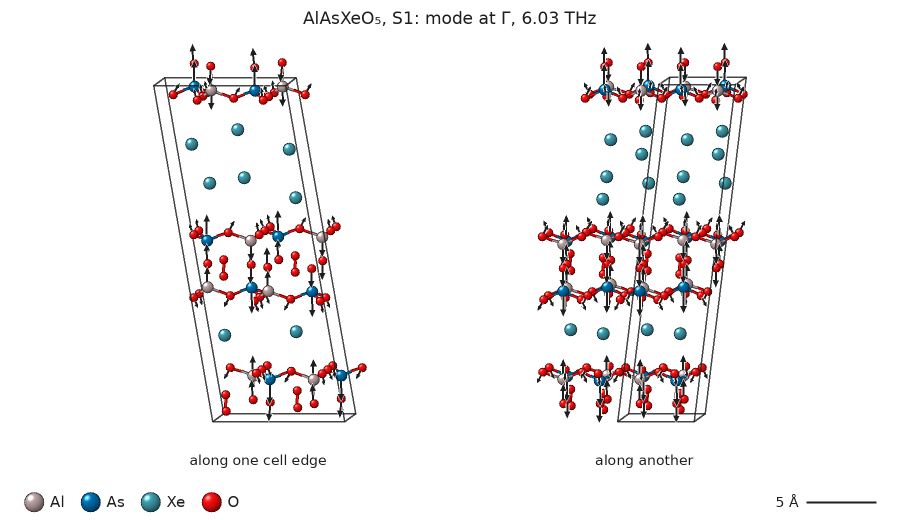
The mode at Γ in which As carries most of the motion, in S1: 6.03 THz (201 cm⁻¹). By kinetic energy it is 69% As, 18% O and 13% Al. The arrows give the atoms' displacements, much enlarged and seen along two edges of the cell. Those under 15% of the largest are left out.

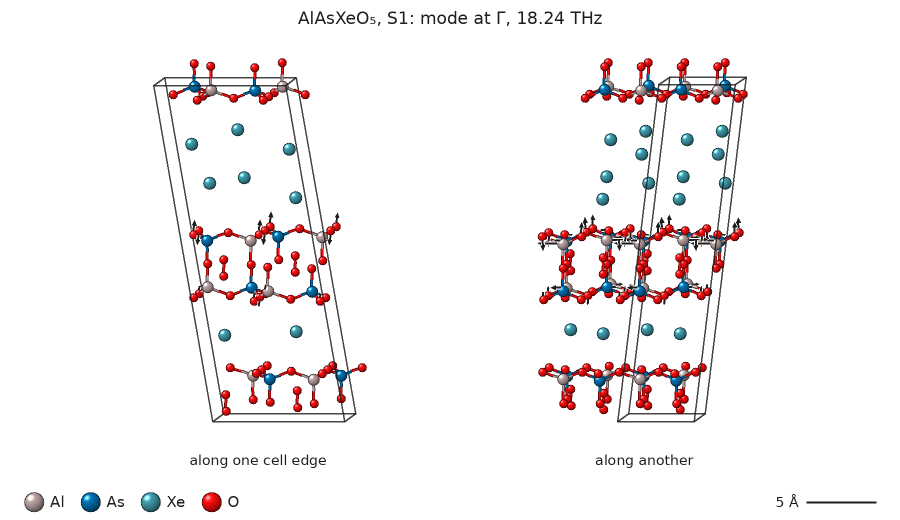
The mode at Γ in which Al carries most of the motion, in S1: 18.24 THz (609 cm⁻¹). By kinetic energy it is 56% Al, 22% O and 21% As. The arrows give the atoms' displacements, much enlarged and seen along two edges of the cell. Those under 15% of the largest are left out.

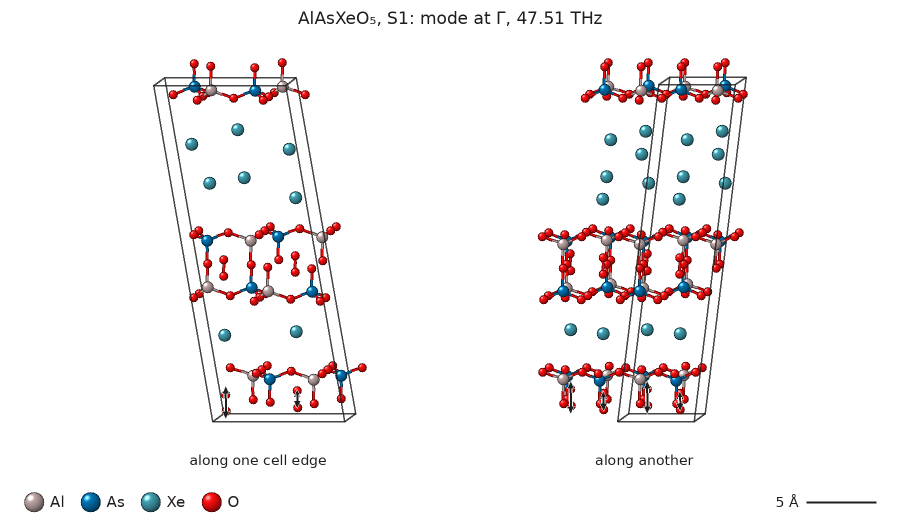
The highest mode at Γ, in S1: 47.51 THz (1585 cm⁻¹). By kinetic energy it is 100% O. The arrows give the atoms' displacements, much enlarged and seen along two edges of the cell. Those under 15% of the largest are left out.

## S2, at +0.1 meV/atom

Harmonic phonons, in a supercell of 128 atoms: the mean frequency is 12.03 THz and the highest 47.50 THz.
This small supercell only interpolates most wave vectors, so imaginary modes in it are weak evidence of instability. They came out at q = (0, 0.5, 0.5), 1.84i THz (its cell is too large to follow); q = (0, 0.5, 0), 1.56i THz (its cell is too large to follow); q = (0, 0, 0.5), 0.92i THz (its cell is too large to follow).
On the mesh, 0.3% of the modes came out below 0.3i THz. Imaginary modes count as real in what follows.
The zero-point energy is 74.7 meV/atom. The vibrational free energy is 27.4 meV/atom at 300 K and -224.5 at 900 K, with entropies of 3.27 and 6.08 k per atom.

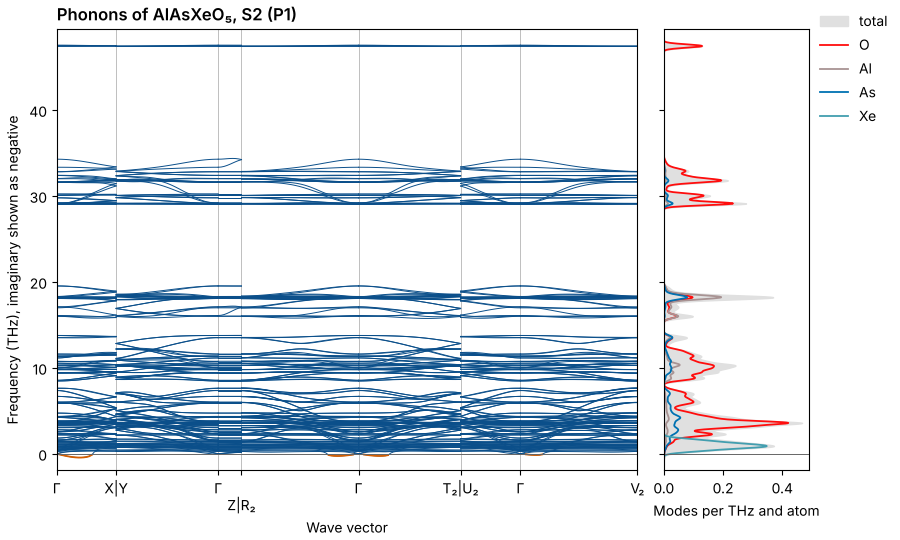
The phonon dispersion of S2, at +0.1 meV/atom, and its density of states by element, from finite displacements in a supercell of 1024 atoms in the learned potential, with no splitting of longitudinal and transverse optical modes at Γ. A branch dips to 0.44i THz, but only where it is interpolated: at the wave vectors that the supercell holds, none is imaginary. The search's smaller supercell had given 1.84i THz at q = (0, 0.5, 0.5), which this one doesn't bear out. The top tenth of the frequency range, which ends near 47.5 THz, is 100% O by kinetic energy, and the lowest 15% of the modes are 83% Xe.

## S3, at +0.6 meV/atom

Harmonic phonons, in a supercell of 64 atoms: the mean frequency is 12.00 THz and the highest 47.93 THz.
At Γ, in THz: 0.00 0.00 0.00 0.75 0.76 0.91 0.92 1.05 1.20 1.84 1.85 2.34 2.46 2.46 2.99 3.02 3.38 3.39 3.73 3.74 5.85 5.86 6.03 9.45 9.45 9.82 9.84 9.99 10.01 10.29 11.33 11.34 13.83 16.24 18.11 18.11 18.20 18.21 19.62 28.96 28.96 29.05 29.05 30.28 31.52 31.63 33.55 47.93
At the few wave vectors tested for instability, no mode lies below 0.3i THz.
The zero-point energy is 74.4 meV/atom. The vibrational free energy is 25.8 meV/atom at 300 K and -229.2 at 900 K, with entropies of 3.33 and 6.14 k per atom.

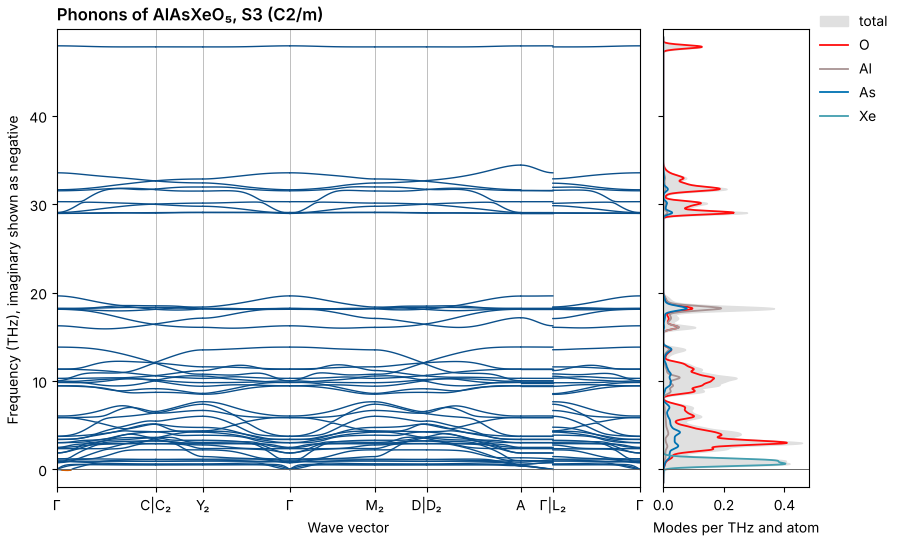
The phonon dispersion of S3, at +0.6 meV/atom, and its density of states by element, from finite displacements in a supercell of 512 atoms in the learned potential, with no splitting of longitudinal and transverse optical modes at Γ. A branch dips to 0.10i THz, but only where it is interpolated: at the wave vectors that the supercell holds, none is imaginary. The top tenth of the frequency range, which ends near 47.9 THz, is 100% O by kinetic energy, and the lowest 15% of the modes are 84% Xe.
